# Thermoelectric transport: Cs3MgZnNiF9, polymorph F1

The bands are VASP's, in r²SCAN, with a Hubbard U where the polymorph has one.

The nominal charges in Cs3MgZnNiF9 are Cs +1, Mg +2, Zn +2, Ni +2 and F -1.

## Thermoelectric transport in Cs3MgZnNiF9 (F1)

The values are those of one ordering, F1-8, which stands for 67% of the polymorph at 300 K. The other orderings are left out, and so is the scattering by disorder. The bands, and any rates of scattering, are those of the calculation of the carriers.

### From the bands alone

The Seebeck coefficient S is the mean entropy that a carrier takes with it, over its charge. It depends on how the time between collisions changes with energy, and not on its size, so with few carriers, all of one kind, the bands nearly settle it. Rigid bands are filled to each doping. Two simple models show how much it hangs on the scattering: one time for all carriers, and a rate in proportion to the density of states, as sound waves give. σ/τ is the conductivity for each second of that one time. A mean S is tr(σS)/tr σ, in which each direction counts by its conductivity, so off-diagonal terms can put it outside the three entries shown. The second model's rate can turn the sign of S, which is that model's doing and no prediction. Where heat excites about as many carriers as the doping gives, electrons and holes cancel in S, which then hangs on the gap and on the ratio of their times.

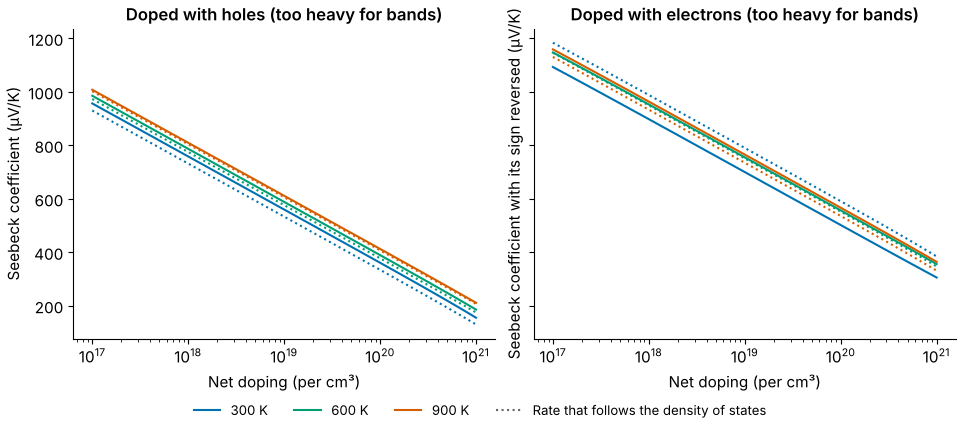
The Seebeck coefficient of Cs3MgZnNiF9 (F1) from its bands alone, for grains side by side. Solid lines give every carrier the same time between collisions, and dotted ones a rate of scattering in proportion to the density of states. Where the carriers are too heavy for bands, the values are only formal.

With holes, which are too heavy for band transport, so that these are formal values, BoltzTraP2's sums give the following, with S in μV/K:

| T (K) | Net doping per cm³ | Fermi level into the band (eV) | S xx | S yy | S zz | Mean S | Mean S in the second model | σ/τ (S/(m s)) |
| --- | --- | --- | --- | --- | --- | --- | --- | --- |
| 300 | 10¹⁷ | −0.264 | +956 | +957 | +973 | +957 | +930 | 2.29×10¹³ |
| 300 | 3×10¹⁷ | −0.236 | +862 | +862 | +879 | +862 | +836 | 6.88×10¹³ |
| 300 | 10¹⁸ | −0.205 | +758 | +758 | +775 | +758 | +732 | 2.29×10¹⁴ |
| 300 | 3×10¹⁸ | −0.177 | +663 | +664 | +681 | +664 | +637 | 6.87×10¹⁴ |
| 300 | 10¹⁹ | −0.145 | +560 | +560 | +577 | +560 | +533 | 2.29×10¹⁵ |
| 300 | 3×10¹⁹ | −0.117 | +465 | +465 | +482 | +465 | +439 | 6.84×10¹⁵ |
| 300 | 10²⁰ | −0.086 | +361 | +361 | +377 | +361 | +334 | 2.25×10¹⁶ |
| 300 | 3×10²⁰ | −0.056 | +264 | +265 | +280 | +265 | +239 | 6.49×10¹⁶ |
| 300 | 10²¹ | −0.022 | +154 | +157 | +168 | +155 | +130 | 1.89×10¹⁷ |
| 600 | 10¹⁷ | −0.559 | +986 | +984 | +992 | +985 | +973 | 1.05×10¹³ |
| 600 | 3×10¹⁷ | −0.502 | +892 | +889 | +897 | +891 | +879 | 3.15×10¹³ |
| 600 | 10¹⁸ | −0.440 | +788 | +785 | +793 | +787 | +775 | 1.05×10¹⁴ |
| 600 | 3×10¹⁸ | −0.383 | +693 | +691 | +699 | +692 | +680 | 3.14×10¹⁴ |
| 600 | 10¹⁹ | −0.321 | +589 | +587 | +595 | +589 | +576 | 1.05×10¹⁵ |
| 600 | 3×10¹⁹ | −0.264 | +495 | +492 | +500 | +494 | +482 | 3.13×10¹⁵ |
| 600 | 10²⁰ | −0.202 | +390 | +388 | +396 | +390 | +378 | 1.03×10¹⁶ |
| 600 | 3×10²⁰ | −0.144 | +295 | +292 | +300 | +294 | +282 | 3.02×10¹⁶ |
| 600 | 10²¹ | −0.077 | +187 | +184 | +192 | +186 | +175 | 9.15×10¹⁶ |
| 900 | 10¹⁷ | −0.861 | +1011 | +1004 | +1015 | +1008 | +1002 | 6.70×10¹² |
| 900 | 3×10¹⁷ | −0.776 | +916 | +909 | +920 | +913 | +908 | 2.01×10¹³ |
| 900 | 10¹⁸ | −0.683 | +812 | +805 | +817 | +810 | +804 | 6.70×10¹³ |
| 900 | 3×10¹⁸ | −0.597 | +718 | +711 | +723 | +715 | +710 | 2.01×10¹⁴ |
| 900 | 10¹⁹ | −0.504 | +614 | +607 | +619 | +611 | +606 | 6.69×10¹⁴ |
| 900 | 3×10¹⁹ | −0.419 | +519 | +512 | +524 | +517 | +511 | 2.00×10¹⁵ |
| 900 | 10²⁰ | −0.325 | +415 | +408 | +420 | +413 | +408 | 6.63×10¹⁵ |
| 900 | 3×10²⁰ | −0.238 | +320 | +313 | +325 | +317 | +312 | 1.95×10¹⁶ |
| 900 | 10²¹ | −0.140 | +214 | +206 | +219 | +211 | +207 | 6.02×10¹⁶ |

With four different tenths of the k-points left out of the fit, the mean S at 300 K and 10¹⁹ holes per cm³ is +560.1, +560.0, +560.0 and +559.9.

With electrons, which are too heavy for band transport, so that these are formal values, BoltzTraP2's sums give the following, with S in μV/K:

| T (K) | Net doping per cm³ | Fermi level into the band (eV) | S xx | S yy | S zz | Mean S | Mean S in the second model | σ/τ (S/(m s)) |
| --- | --- | --- | --- | --- | --- | --- | --- | --- |
| 300 | 10¹⁷ | −0.280 | −1130 | −1052 | −1153 | −1093 | −1184 | 1.40×10¹³ |
| 300 | 3×10¹⁷ | −0.251 | −1038 | −959 | −1062 | −1001 | −1091 | 4.22×10¹³ |
| 300 | 10¹⁸ | −0.220 | −935 | −856 | −959 | −898 | −988 | 1.41×10¹⁴ |
| 300 | 3×10¹⁸ | −0.192 | −841 | −761 | −865 | −804 | −894 | 4.23×10¹⁴ |
| 300 | 10¹⁹ | −0.161 | −737 | −658 | −762 | −700 | −790 | 1.41×10¹⁵ |
| 300 | 3×10¹⁹ | −0.132 | −643 | −563 | −667 | −606 | −695 | 4.23×10¹⁵ |
| 300 | 10²⁰ | −0.101 | −539 | −459 | −563 | −502 | −591 | 1.41×10¹⁶ |
| 300 | 3×10²⁰ | −0.072 | −445 | −365 | −468 | −408 | −495 | 4.23×10¹⁶ |
| 300 | 10²¹ | −0.038 | −341 | −263 | −362 | −306 | −384 | 1.42×10¹⁷ |
| 600 | 10¹⁷ | −0.573 | −1160 | −1125 | −1166 | −1147 | −1146 | 2.39×10¹³ |
| 600 | 3×10¹⁷ | −0.516 | −1068 | −1033 | −1073 | −1055 | −1053 | 7.21×10¹³ |
| 600 | 10¹⁸ | −0.454 | −966 | −931 | −970 | −953 | −949 | 2.41×10¹⁴ |
| 600 | 3×10¹⁸ | −0.397 | −872 | −837 | −876 | −859 | −855 | 7.23×10¹⁴ |
| 600 | 10¹⁹ | −0.334 | −768 | −733 | −772 | −755 | −751 | 2.41×10¹⁵ |
| 600 | 3×10¹⁹ | −0.278 | −673 | −639 | −678 | −661 | −656 | 7.25×10¹⁵ |
| 600 | 10²⁰ | −0.215 | −569 | −535 | −573 | −557 | −552 | 2.42×10¹⁶ |
| 600 | 3×10²⁰ | −0.157 | −474 | −440 | −478 | −462 | −456 | 7.35×10¹⁶ |
| 600 | 10²¹ | −0.090 | −367 | −337 | −370 | −356 | −347 | 2.55×10¹⁷ |
| 900 | 10¹⁷ | −0.866 | −1166 | −1153 | −1159 | −1159 | −1131 | 3.74×10¹³ |
| 900 | 3×10¹⁷ | −0.781 | −1073 | −1062 | −1065 | −1066 | −1037 | 1.13×10¹⁴ |
| 900 | 10¹⁸ | −0.687 | −970 | −960 | −961 | −964 | −933 | 3.76×10¹⁴ |
| 900 | 3×10¹⁸ | −0.602 | −876 | −866 | −867 | −869 | −839 | 1.13×10¹⁵ |
| 900 | 10¹⁹ | −0.509 | −772 | −762 | −763 | −766 | −735 | 3.76×10¹⁵ |
| 900 | 3×10¹⁹ | −0.423 | −677 | −667 | −668 | −671 | −640 | 1.13×10¹⁶ |
| 900 | 10²⁰ | −0.329 | −573 | −563 | −564 | −567 | −536 | 3.78×10¹⁶ |
| 900 | 3×10²⁰ | −0.242 | −477 | −468 | −468 | −471 | −440 | 1.15×10¹⁷ |
| 900 | 10²¹ | −0.142 | −370 | −363 | −360 | −364 | −331 | 4.01×10¹⁷ |

With four different tenths of the k-points left out of the fit, the mean S at 300 K and 10¹⁹ electrons per cm³ is −701.6, −701.5, −700.0 and −699.8.

### Limits

The error bar on a Seebeck coefficient from the bands alone is its largest change when a tenth of the k-points is left out of the fit. That covers the sampling alone, and not the functional or the model. U − J is 2.6 eV on Ni d, as fixed by matching HSE06's moment in this compound. The moments were started opposed, as in the lowest of the calculated orders, and the cell ended with 0.0 μB. That state is kept at every temperature. Any open shell's filling is the one in which the run settled, and wasn't compared with others. No power factor is given. Moments that heat has disordered would scatter the carriers and change their bands, which this calculation leaves out. The holes are so heavy that they may hop, and the Seebeck coefficient of a band then doesn't apply. The electrons are so heavy that they may hop, and the Seebeck coefficient of a band then doesn't apply. The bands are taken as rigid, and as they are at 0 K. Whether the crystal can be doped so far, or survives these temperatures, isn't decided here.
